# Polymorphs under pressure: Cs6KTlZn6Au4Cl24, polymorph F1

DFT here is VASP in r²SCAN+rVV10.

The nominal charges in Cs6KTlZn6Au4Cl24 are Cs +1, K +1, Tl +1, Zn +2, Au +1 and Cl -1.

## The polymorphs of Cs6KTlZn6Au4Cl24 under pressure

Pressure favours the denser polymorph, since its free energy rises at a rate equal to its volume. All are counted from F1, which has the lowest free energy at 300 K among those calculated in DFT, though it need not have the lowest static energy. To first order, one that lies ΔF above it and differs in volume by ΔV overtakes it at P = −ΔF/ΔV, where one GPa times one Å³ is 6.2415 meV. The static energy ΔE gives a second estimate, without vibrations or the orderings' entropy.

No new runs are needed for this. A static energy is that of the polymorph's lowest state, as it was relaxed for the ranking in r²SCAN+rVV10, with no spin–orbit coupling, and a volume is the mean over its states by their shares at 300 K. The free energies are those of the polymorphs' ranking, which adds the learned potential's harmonic vibrations and the orderings' entropy to DFT's energies. A relaxation settles a volume only roughly, so a ΔV within a chosen 0.5%, here 0.149 Å³/atom, is taken to leave the crossing unresolved.

| polymorph | volume (Å³/atom) | ΔV (Å³/atom) | ΔF at 300 K (meV/atom) | static ΔE (meV/atom) | crossing at 300 K (GPa) | static crossing (GPa) |
| --- | --- | --- | --- | --- | --- | --- |
| F1 | 29.899 | 0.000 | 0.00 | 0.00 | — | — |
| S25 | 29.713 | -0.186 | +0.87 | +2.61 | 0.75 | 2.25 |
| F2 | 29.997 | +0.098 | +1.16 | +2.59 | unresolved | unresolved |
| S15 | 29.500 | -0.399 | +1.82 | +2.63 | 0.73 | 1.06 |
| S8 | 30.015 | +0.116 | +2.50 | +3.22 | unresolved | unresolved |
| S17 | 29.492 | -0.407 | +2.72 | +2.87 | 1.07 | 1.13 |
| S7 | 29.993 | +0.094 | +2.79 | +2.70 | unresolved | unresolved |
| F3 | 30.066 | +0.167 | +2.90 | +3.40 | none | none |
| S18 | 30.066 | +0.167 | +3.52 | +4.82 | none | none |
| S129 | 30.139 | +0.240 | +4.28 | +7.55 | none | none |
| S56 | 30.356 | +0.457 | +7.64 | +9.22 | none | none |
| S350 | 29.888 | -0.011 | +7.96 | +10.75 | unresolved | unresolved |
| S153 | 30.383 | +0.484 | +10.49 | +11.00 | none | none |
| S982 | 30.101 | +0.202 | +15.05 | +15.72 | none | none |

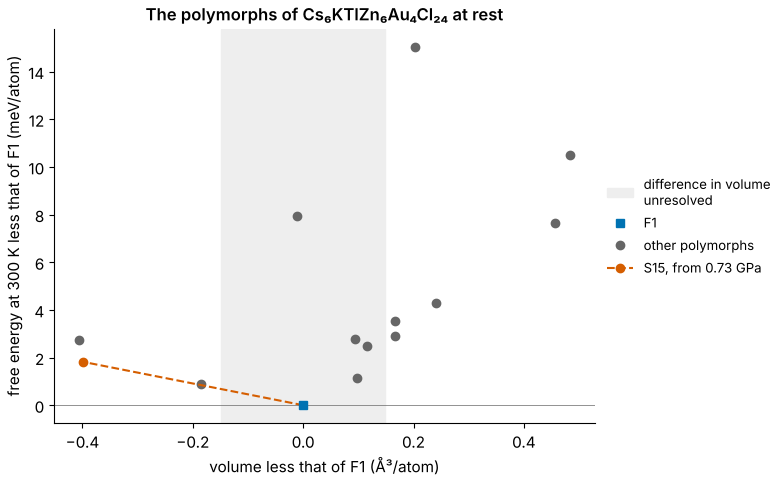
Each polymorph's free energy at 300 K against its static volume, both counted from those of F1. Pressure favours the points to the left. A dashed line leads to each polymorph that takes over, and its steepness is proportional to the pressure at which it does.

First order neglects that two polymorphs may compress differently, so it holds only at a pressure that is small beside the bulk modulus. That of F1 is 13.2 GPa, and the order is followed to a fifth of it, 2.6 GPa. At 300 K, S15 takes over from F1 at 1.82/(0.399 × 6.2415) = 0.73 GPa. Moving their difference in volume by 0.149 either way makes that 0.53 to 1.17 GPa, and each meV per atom of error in their free energies moves it by 0.40 GPa. Allowing for a volume that is up to 0.149 Å³/atom smaller than calculated, S25 might overtake F1 below 0.73 GPa. Allowing for a volume that is up to 0.149 Å³/atom smaller than calculated, S17 might overtake S15 below 2.6 GPa.

### How far to trust it

The thermal terms are the learned potential's and harmonic, which is poor for a polymorph with soft modes, and nothing here measures their error. The volumes are static ones at rest, so thermal expansion is left out. Only polymorphs that were calculated in DFT are compared, so a denser one that is high at rest would be missed, and so would decomposition into other compounds.

The crossing of S15 and F1 without vibrations pairs their lowest states' energies with their mean volumes at 300 K. Those states' own volumes are 29.500 and 29.792 Å³/atom, which put it at 1.4 GPa. That volume of F1 is from a second relaxation of ordering F1-1, which ended at practically the same energy as the one at 29.898 Å³/atom, so the difference shows how loosely a relaxation settles the volume.
